# Thermoelectric transport: Cr2Se2O7, polymorph S1

The bands are VASP's, in r²SCAN, with a Hubbard U where the polymorph has one.

The nominal charges in Cr2Se2O7 are Cr +3, Se +4 and O -2.

## Thermoelectric transport in Cr2Se2O7 (S1)

The values are those of state S1, which stands for the polymorph. The bands, and any rates of scattering, are those of the calculation of the carriers.

### From the bands alone

The Seebeck coefficient S is the mean entropy that a carrier takes with it, over its charge. It depends on how the time between collisions changes with energy, and not on its size, so with few carriers, all of one kind, the bands nearly settle it. Rigid bands are filled to each doping. Two simple models show how much it hangs on the scattering: one time for all carriers, and a rate in proportion to the density of states, as sound waves give. σ/τ is the conductivity for each second of that one time. A mean S is tr(σS)/tr σ, in which each direction counts by its conductivity, so off-diagonal terms can put it outside the three entries shown. The second model's rate can turn the sign of S, which is that model's doing and no prediction. Where heat excites about as many carriers as the doping gives, electrons and holes cancel in S, which then hangs on the gap and on the ratio of their times.

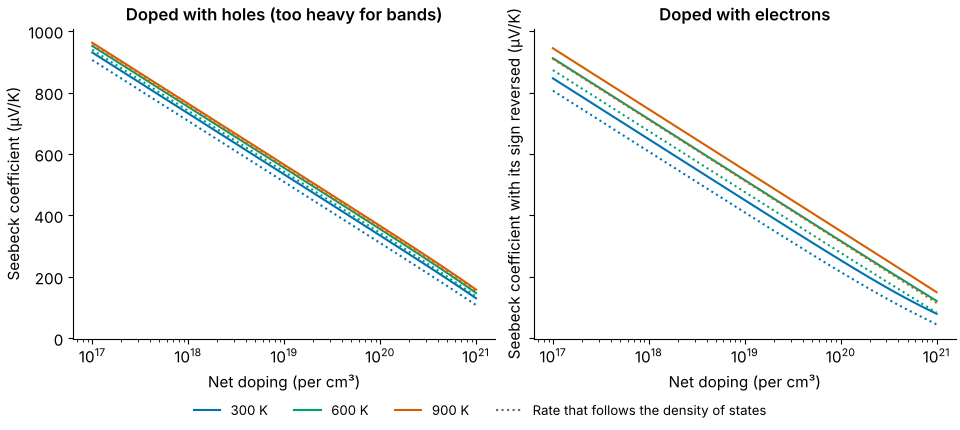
The Seebeck coefficient of Cr2Se2O7 (S1) from its bands alone, for grains side by side. Solid lines give every carrier the same time between collisions, and dotted ones a rate of scattering in proportion to the density of states. Where the carriers are too heavy for bands, the values are only formal.

With holes, which are too heavy for band transport, so that these are formal values, BoltzTraP2's sums give the following, with S in μV/K:

| T (K) | Net doping per cm³ | Fermi level into the band (eV) | S xx | S yy | S zz | Mean S | Mean S in the second model | σ/τ (S/(m s)) |
| --- | --- | --- | --- | --- | --- | --- | --- | --- |
| 300 | 10¹⁷ | −0.237 | +925 | +933 | +915 | +930 | +906 | 2.05×10¹⁴ |
| 300 | 3×10¹⁷ | −0.208 | +830 | +839 | +821 | +836 | +811 | 6.15×10¹⁴ |
| 300 | 10¹⁸ | −0.177 | +726 | +735 | +717 | +732 | +707 | 2.05×10¹⁵ |
| 300 | 3×10¹⁸ | −0.149 | +632 | +640 | +622 | +637 | +613 | 6.15×10¹⁵ |
| 300 | 10¹⁹ | −0.118 | +528 | +536 | +518 | +534 | +509 | 2.05×10¹⁶ |
| 300 | 3×10¹⁹ | −0.089 | +433 | +442 | +424 | +439 | +414 | 6.12×10¹⁶ |
| 300 | 10²⁰ | −0.057 | +329 | +338 | +320 | +335 | +310 | 2.02×10¹⁷ |
| 300 | 3×10²⁰ | −0.026 | +232 | +242 | +227 | +239 | +215 | 5.84×10¹⁷ |
| 300 | 10²¹ | +0.012 | +123 | +133 | +124 | +130 | +108 | 1.71×10¹⁸ |
| 600 | 10¹⁷ | −0.516 | +947 | +953 | +955 | +952 | +939 | 1.14×10¹⁴ |
| 600 | 3×10¹⁷ | −0.459 | +853 | +859 | +860 | +857 | +845 | 3.43×10¹⁴ |
| 600 | 10¹⁸ | −0.397 | +749 | +755 | +756 | +753 | +741 | 1.14×10¹⁵ |
| 600 | 3×10¹⁸ | −0.340 | +654 | +660 | +662 | +659 | +646 | 3.43×10¹⁵ |
| 600 | 10¹⁹ | −0.278 | +550 | +557 | +558 | +555 | +542 | 1.14×10¹⁶ |
| 600 | 3×10¹⁹ | −0.221 | +455 | +462 | +463 | +460 | +448 | 3.41×10¹⁶ |
| 600 | 10²⁰ | −0.158 | +351 | +357 | +359 | +355 | +343 | 1.12×10¹⁷ |
| 600 | 3×10²⁰ | −0.099 | +254 | +260 | +263 | +259 | +247 | 3.26×10¹⁷ |
| 600 | 10²¹ | −0.029 | +143 | +149 | +155 | +147 | +136 | 9.62×10¹⁷ |
| 900 | 10¹⁷ | −0.802 | +957 | +963 | +1034 | +962 | +955 | 7.71×10¹³ |
| 900 | 3×10¹⁷ | −0.717 | +862 | +868 | +940 | +867 | +860 | 2.31×10¹⁴ |
| 900 | 10¹⁸ | −0.624 | +758 | +764 | +836 | +764 | +756 | 7.71×10¹⁴ |
| 900 | 3×10¹⁸ | −0.539 | +664 | +669 | +741 | +669 | +661 | 2.31×10¹⁵ |
| 900 | 10¹⁹ | −0.445 | +560 | +566 | +638 | +565 | +558 | 7.70×10¹⁵ |
| 900 | 3×10¹⁹ | −0.360 | +465 | +471 | +543 | +470 | +463 | 2.30×10¹⁶ |
| 900 | 10²⁰ | −0.265 | +361 | +366 | +440 | +366 | +358 | 7.59×10¹⁶ |
| 900 | 3×10²⁰ | −0.178 | +264 | +270 | +348 | +269 | +262 | 2.21×10¹⁷ |
| 900 | 10²¹ | −0.075 | +152 | +159 | +255 | +159 | +152 | 6.56×10¹⁷ |

With four different tenths of the k-points left out of the fit, the mean S at 300 K and 10¹⁹ holes per cm³ is +533.6, +533.5, +533.5 and +533.5.

With electrons, BoltzTraP2's sums give the following, with S in μV/K:

| T (K) | Net doping per cm³ | Fermi level into the band (eV) | S xx | S yy | S zz | Mean S | Mean S in the second model | σ/τ (S/(m s)) |
| --- | --- | --- | --- | --- | --- | --- | --- | --- |
| 300 | 10¹⁷ | −0.196 | −848 | −859 | −859 | −846 | −806 | 1.34×10¹⁵ |
| 300 | 3×10¹⁷ | −0.167 | −753 | −765 | −764 | −752 | −711 | 4.03×10¹⁵ |
| 300 | 10¹⁸ | −0.136 | −649 | −661 | −661 | −648 | −608 | 1.34×10¹⁶ |
| 300 | 3×10¹⁸ | −0.108 | −555 | −566 | −566 | −553 | −513 | 4.03×10¹⁶ |
| 300 | 10¹⁹ | −0.076 | −451 | −463 | −462 | −450 | −410 | 1.34×10¹⁷ |
| 300 | 3×10¹⁹ | −0.047 | −358 | −368 | −368 | −356 | −316 | 4.02×10¹⁷ |
| 300 | 10²⁰ | −0.012 | −257 | −266 | −265 | −254 | −216 | 1.33×10¹⁸ |
| 300 | 3×10²⁰ | +0.027 | −171 | −176 | −174 | −166 | −129 | 3.88×10¹⁸ |
| 300 | 10²¹ | +0.091 | −90 | −88 | −81 | −80 | −45 | 1.15×10¹⁹ |
| 600 | 10¹⁷ | −0.444 | −921 | −922 | −917 | −912 | −873 | 1.07×10¹⁵ |
| 600 | 3×10¹⁷ | −0.388 | −827 | −827 | −822 | −817 | −778 | 3.20×10¹⁵ |
| 600 | 10¹⁸ | −0.325 | −723 | −723 | −719 | −713 | −675 | 1.07×10¹⁶ |
| 600 | 3×10¹⁸ | −0.269 | −628 | −629 | −624 | −619 | −580 | 3.19×10¹⁶ |
| 600 | 10¹⁹ | −0.206 | −524 | −525 | −520 | −515 | −476 | 1.06×10¹⁷ |
| 600 | 3×10¹⁹ | −0.149 | −430 | −430 | −426 | −420 | −382 | 3.18×10¹⁷ |
| 600 | 10²⁰ | −0.084 | −327 | −327 | −322 | −317 | −278 | 1.05×10¹⁸ |
| 600 | 3×10²⁰ | −0.020 | −234 | −232 | −227 | −223 | −185 | 3.03×10¹⁸ |
| 600 | 10²¹ | +0.063 | −134 | −129 | −123 | −122 | −83 | 8.77×10¹⁸ |
| 900 | 10¹⁷ | −0.718 | −958 | −951 | −953 | −944 | −909 | 7.78×10¹⁴ |
| 900 | 3×10¹⁷ | −0.633 | −863 | −856 | −858 | −849 | −815 | 2.33×10¹⁵ |
| 900 | 10¹⁸ | −0.539 | −759 | −752 | −755 | −746 | −711 | 7.78×10¹⁵ |
| 900 | 3×10¹⁸ | −0.454 | −665 | −658 | −660 | −651 | −616 | 2.33×10¹⁶ |
| 900 | 10¹⁹ | −0.360 | −561 | −554 | −556 | −547 | −513 | 7.76×10¹⁶ |
| 900 | 3×10¹⁹ | −0.275 | −466 | −459 | −461 | −453 | −418 | 2.32×10¹⁷ |
| 900 | 10²⁰ | −0.180 | −363 | −355 | −358 | −349 | −314 | 7.64×10¹⁷ |
| 900 | 3×10²⁰ | −0.089 | −269 | −260 | −263 | −254 | −219 | 2.21×10¹⁸ |
| 900 | 10²¹ | +0.020 | −166 | −155 | −161 | −150 | −115 | 6.44×10¹⁸ |

With four different tenths of the k-points left out of the fit, the mean S at 300 K and 10¹⁹ electrons per cm³ is −449.8, −449.8, −449.9 and −449.4.

### Limits

The error bar on a Seebeck coefficient from the bands alone is its largest change when a tenth of the k-points is left out of the fit. That covers the sampling alone, and not the functional or the model. Along [2 −1 1] and [−2 −1 1] the electrons' mass is over 3, so their motion that way would be by hopping, and band transport's values along it aren't to be believed. Spin–orbit coupling is left out of S1, though heavy elements make up much of a band edge in the run that relaxed the cell, so that side's mass is uncertain. U − J is 2.2 eV on Cr d, as fixed by matching HSE06's moment in this compound. The moments were started opposed, as in the lowest of the calculated orders that fit this cell, and the cell ended with 0.0 μB. That state is kept at every temperature. Any open shell's filling is the one in which the run settled, and wasn't compared with others. No power factor is given. Moments that heat has disordered would scatter the carriers and change their bands, which this calculation leaves out. The holes are so heavy that they may hop, and the Seebeck coefficient of a band then doesn't apply. The bands are taken as rigid, and as they are at 0 K. Whether the crystal can be doped so far, or survives these temperatures, isn't decided here.
